# The orderings of LiLaYGe3Se9Cl on framework F4

The nominal charges in LiLaYGe3Se9Cl are Li +1, La +3, Y +3, Ge +4, Se -2 and Cl -1. This lists ways in which its elements can be arranged on one framework, each relaxed, atoms and cell together. These energies come from a learned interatomic potential, not from DFT, and are for static structures at zero pressure.

Framework F4 was taken from state S1913. In its cell of 64 atoms, Y and La share sites, which gives 70 arrangements. With the shared sites taken as alike it has space group P63, and 4 symmetry operations map the cell on itself. Symmetry leaves 22 distinct ones, and all were relaxed.

The mean cell, in Å and degrees: a 9.080, b 11.185, c 15.720, α 90.0, β 90.0, γ 90.0
Its other atoms, in fractional coordinates:
Li 0.500 0.646 0.833
Li 0.000 0.646 0.334
Li 0.000 0.146 0.667
Li 0.500 0.146 0.166
Ge 0.830 0.953 0.243
Ge 0.221 0.953 0.294
Ge 0.330 0.953 0.743
Ge 0.721 0.953 0.794
Ge 0.949 0.953 0.464
Ge 0.449 0.953 0.963
Ge 0.279 0.452 0.206
Ge 0.051 0.453 0.536
Ge 0.551 0.452 0.036
Ge 0.670 0.452 0.257
Ge 0.170 0.452 0.757
Ge 0.779 0.453 0.706
Se 0.220 0.990 0.613
Se 0.721 0.991 0.112
Se 0.471 0.991 0.304
Se 0.971 0.990 0.804
Se 0.308 0.991 0.083
Se 0.809 0.990 0.584
Se 0.539 0.763 0.973
Se 0.270 0.763 0.783
Se 0.190 0.763 0.245
Se 0.771 0.763 0.283
Se 0.039 0.763 0.474
Se 0.691 0.763 0.744
Se 0.716 0.564 0.126
Se 0.832 0.565 0.579
Se 0.953 0.564 0.795
Se 0.216 0.565 0.626
Se 0.452 0.564 0.295
Se 0.332 0.564 0.079
Se 0.280 0.490 0.887
Se 0.780 0.490 0.387
Se 0.529 0.490 0.697
Se 0.190 0.490 0.416
Se 0.691 0.490 0.916
Se 0.029 0.491 0.196
Se 0.310 0.263 0.256
Se 0.729 0.263 0.217
Se 0.461 0.263 0.026
Se 0.230 0.263 0.717
Se 0.961 0.263 0.527
Se 0.809 0.263 0.756
Se 0.668 0.065 0.921
Se 0.048 0.064 0.205
Se 0.284 0.065 0.873
Se 0.548 0.064 0.706
Se 0.168 0.064 0.421
Se 0.784 0.064 0.374
Cl 0.500 0.755 0.500
Cl 0.000 0.755 0.000
Cl 0.000 0.254 0.000
Cl 0.500 0.254 0.500
The shared sites:
1 0.000 0.505 0.000
2 0.500 0.505 0.500
3 0.500 0.283 0.833
4 0.000 0.283 0.333
5 0.000 0.005 0.000
6 0.500 0.005 0.500
7 0.500 0.784 0.167
8 0.000 0.784 0.667

Each line gives the elements on the shared sites in that order, the space group before relaxing if it isn't P1, the number of arrangements that symmetry makes the same as this one, the relaxed volume in Å³/atom, and the energy in meV per atom above the lowest state of LiLaYGe3Se9Cl that the search found. 

Y La Y Y Y La La La, ×4, 24.96, +81.8
Y La La Y La Y La Y, ×4, 24.95, +78.6
La La Y Y La La Y Y, P63, ×1, 25.01, +76.7
Y La La Y La La Y Y, ×4, 24.98, +77.6
La Y Y La Y La La Y, P21, ×2, 24.94, +78.4
Y La Y La Y La Y La, P21, ×2, 24.97, +81.5
Y Y La La Y La La Y, ×4, 24.92, +82.3
Y Y La La Y La Y La, ×4, 24.93, +82.5
Y La Y La Y La La Y, ×4, 24.96, +81.4
Y Y La La Y Y La La, P63, ×1, 24.90, +86.0
La La La La Y Y Y Y, P3, ×2, 24.96, +79.5
Y Y Y La La La La Y, ×4, 24.95, +78.8
Y Y La Y Y La La La, ×4, 24.93, +82.6
Y Y La La La La Y Y, P3, ×2, 24.94, +78.8
Y Y Y La Y La La La, ×4, 24.93, +82.5
Y La Y Y La La Y La, ×4, 24.98, +77.8
Y Y La Y La La La Y, ×4, 24.95, +78.8
Y La Y Y La Y La La, ×4, 24.95, +79.0
Y La La Y Y La La Y, P21, ×2, 24.96, +81.3
Y La Y Y La La La Y, ×4, 24.98, +77.9
Y La Y La La La Y Y, ×4, 24.98, +77.8
Y La Y La La Y La Y, P21, ×2, 24.95, +78.9

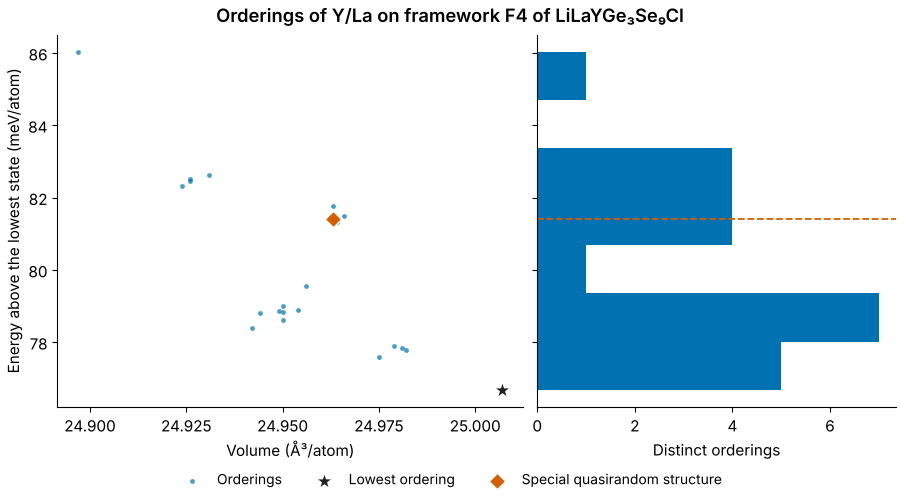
The 22 distinct orderings of Y/La in the 64-atom cell of framework F4 lie from +76.7 to +86.0 meV/atom once relaxed. The special quasirandom structure lies at +81.4. The mean over all arrangements is +80.0.
